# The statistical mechanics of Ca3Sc2Cr2S3F18

The nominal charges in Ca3Sc2Cr2S3F18 are Ca +2, Sc +3, Cr +6, S -2 and F -1. This works out the orderings within each of its polymorphs, which polymorph is lowest at each temperature, and whether it would split into other compounds. These energies come from a learned interatomic potential, not from DFT, and are for static structures at zero pressure. Heights are in meV per atom above the lowest state that the search found. A structure is given by its space group, its conventional cell in Å and degrees, and one atom of each site, with its Wyckoff position and fractional coordinates. Wave vectors and meshes refer to the primitive cell that was calculated, which isn't always the one printed. An atom's neighbours are those within 1.2 times the distance of its nearest, with each distance scaled by the two atoms' covalent radii, and any within the sum of those radii.

## Exchanges

The energy in eV to exchange two atoms and relax, from the cheapest to the dearest exchange tried:
In S1, in a cell of 56 atoms: F with S, 2.02 to 5.42; Ca with Sc, 0.60 to 1.51; Ca with Cr, 1.19 to 3.38; Sc with Cr, 0.01 to 0.63.
In S19, in a cell of 56 atoms: F with S, 2.37 to 5.68; Ca with Sc, 0.26 to 1.59; Ca with Cr, 0.68 to 2.90; Sc with Cr, 0.23 to 0.49.
In S192, in a cell of 56 atoms: F with S, 0.92 to 4.84; Ca with Sc, 0.80 to 1.67; Ca with Cr, 1.21 to 3.59; Sc with Cr, 0.11 to 0.49.

## Framework F1

Framework F1 was taken from state S1. In its cell of 56 atoms, Ca, Sc and Cr share sites, which gives 210210 arrangements. With the shared sites taken as alike it has space group P1, and 1 symmetry operations map the cell on itself. 1739 distinct ones were relaxed. A lattice cluster expansion proposed most of them, by importance sampling, but every energy is the potential's own. In 390 the atoms left the framework as they relaxed.

At 300 K, kT = 0.02585 eV. For F1, the 10 largest terms g exp(−ΔE/kT), with ΔE in eV for the cell of 56 atoms above its lowest ordering, and g the number of arrangements that an ordering stands for:
1 × exp(−0.0000/0.02585) = 1
1 × exp(−0.0131/0.02585) = 0.6024
1 × exp(−0.0223/0.02585) = 0.4223
1 × exp(−0.1241/0.02585) = 0.008228
1 × exp(−0.1408/0.02585) = 0.004315
1 × exp(−0.1627/0.02585) = 0.00185
1 × exp(−0.2055/0.02585) = 0.0003535
1 × exp(−0.2058/0.02585) = 0.0003489
1 × exp(−0.2913/0.02585) = 1.28e-05
1 × exp(−0.3135/0.02585) = 5.404e-06
The other 1729 orderings add 1.069e-05.
Z = 2.04, so F = −kT ln Z = -0.0184 eV for the cell, or -0.33 meV/atom. The mean ΔE is 0.0095 eV, so S = ln Z + ⟨ΔE⟩/kT = 0.713 + 0.368 = 1.080 k for the cell, against ln 210210 = 12.256 k for a random arrangement.

At 900 K, kT = 0.07756 eV. For F1, the 10 largest terms g exp(−ΔE/kT), with ΔE in eV for the cell of 56 atoms above its lowest ordering, and g the number of arrangements that an ordering stands for:
1 × exp(−0.0000/0.07756) = 1
1 × exp(−0.0131/0.07756) = 0.8445
1 × exp(−0.0223/0.07756) = 0.7502
1 × exp(−0.1241/0.07756) = 0.2019
1 × exp(−0.1408/0.07756) = 0.1628
1 × exp(−0.1627/0.07756) = 0.1228
1 × exp(−0.2055/0.07756) = 0.07071
1 × exp(−0.2058/0.07756) = 0.0704
1 × exp(−0.2913/0.07756) = 0.02339
1 × exp(−0.3135/0.07756) = 0.01755
The other 1729 orderings add 0.1335.
Z = 3.398, so F = −kT ln Z = -0.0949 eV for the cell, or -1.69 meV/atom. The mean ΔE is 0.0570 eV, so S = ln Z + ⟨ΔE⟩/kT = 1.223 + 0.735 = 1.959 k for the cell, against ln 210210 = 12.256 k for a random arrangement.

For F1 against temperature: the mean energy and the free energy of the arrangements (meV/atom above the lowest state, without vibrations), their entropy and heat capacity (k per atom), the lowest ordering's share, and the Warren–Cowley parameters of nearest shared sites (Ca-Sc, Ca-Cr, Sc-Cr), which are negative where unlike neighbours are commoner than by chance. Where the atoms' sizes differ much, that shell can miss the longer bonds, and since the parameters are normalised by the overall composition they can then pass their usual bounds. An ordering's symmetry copies count as arrangements here. A random arrangement's entropy is 0.219 k per atom.
100 K: E +0.1, F 0.0, S 0.012, C 0.011, lowest 77%, α -0.20 -0.30 -0.11
200 K: E +0.1, F -0.2, S 0.017, C 0.005, lowest 57%, α -0.17 -0.33 -0.09
300 K: E +0.2, F -0.3, S 0.019, C 0.006, lowest 49%, α -0.16 -0.34 -0.07
450 K: E +0.3, F -0.6, S 0.022, C 0.010, lowest 42%, α -0.15 -0.35 -0.06
600 K: E +0.4, F -0.9, S 0.026, C 0.016, lowest 37%, α -0.15 -0.35 -0.05
750 K: E +0.7, F -1.3, S 0.030, C 0.022, lowest 33%, α -0.15 -0.35 -0.05
900 K: E +1.0, F -1.7, S 0.035, C 0.030, lowest 29%, α -0.15 -0.35 -0.04
1050 K: E +1.5, F -2.2, S 0.040, C 0.038, lowest 26%, α -0.15 -0.34 -0.03; 1.4% rests on samples worth 7 independent ones
1200 K: E +2.0, F -2.7, S 0.046, C 0.047, lowest 23%, α -0.15 -0.34 -0.02; 2.7% rests on samples worth 10 independent ones
1500 K: E +3.4, F -4.1, S 0.058, C 0.064, lowest 17%, α -0.15 -0.33 -0.01; 7.1% rests on samples worth 18 independent ones
1800 K: E +5.3, F -5.7, S 0.071, C 0.083, lowest 13%, α -0.15 -0.32 0.00; 14% rests on samples worth 30 independent ones

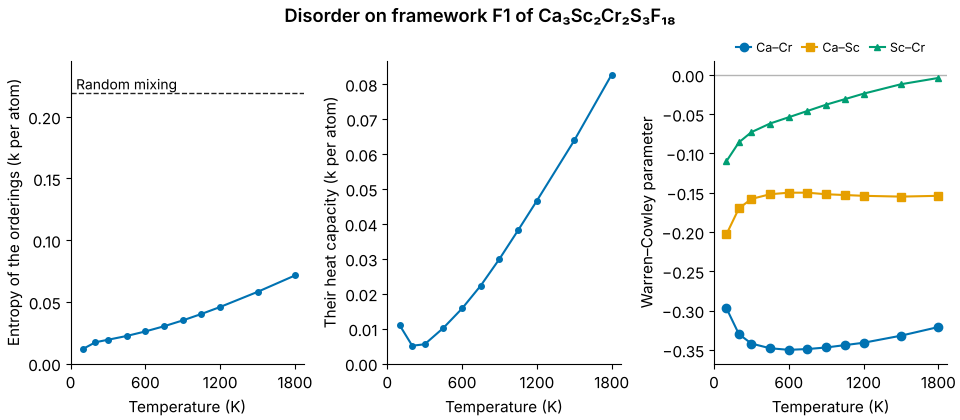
The orderings of framework F1 in equilibrium, without vibrations. Their entropy is 0.019 k per atom at 300 K and 0.035 at 900 K, against 0.219 for random mixing. A negative Warren–Cowley parameter means that unlike neighbours are commoner than by chance.

The lowest ordering of F1:
P1; a 6.423, b 11.234, c 11.812, α 75.3, β 82.0, γ 86.0
Ca 0.878 0.522 0.082
Ca 0.083 0.081 0.165
Ca 0.635 0.206 0.005
Ca 0.601 0.347 0.702
Ca 0.114 0.745 0.289
Ca 0.193 0.460 0.529
Sc 0.380 0.031 0.857
Sc 0.608 0.931 0.295
Sc 0.401 0.355 0.220
Sc 0.670 0.566 0.369
Cr 0.878 0.887 0.003
Cr 0.461 0.131 0.516
Cr 0.115 0.337 0.872
Cr 0.962 0.251 0.445
S 0.167 0.725 0.555
S 0.632 0.602 0.807
S 0.871 0.805 0.584
S 0.334 0.687 0.812
S 0.340 0.803 0.648
S 0.815 0.755 0.762
F 0.345 0.217 0.156
F 0.702 0.093 0.196
F 0.034 0.484 0.915
F 0.513 0.992 0.444
F 0.506 0.228 0.357
F 0.678 0.866 0.144
F 0.777 0.385 0.385
F 0.185 0.367 0.375
F 0.089 0.857 0.106
F 0.875 0.721 0.999
F 0.928 0.321 0.581
F 0.932 0.587 0.446
F 0.998 0.196 0.308
F 0.312 0.924 0.267
F 0.544 0.502 0.540
F 0.192 0.464 0.139
F 0.231 0.422 0.716
F 0.621 0.748 0.372
F 0.347 0.597 0.364
F 0.837 0.335 0.832
F 0.914 0.912 0.315
F 0.401 0.340 0.900
F 0.574 0.502 0.228
F 0.190 0.186 0.823
F 0.120 0.926 0.880
F 0.603 0.157 0.816
F 0.167 0.130 0.509
F 0.643 0.370 0.089
F 0.635 0.921 0.913
F 0.753 0.137 0.523
F 0.886 0.052 0.005
F 0.430 0.038 0.679
F 0.359 0.065 0.017
F 0.004 0.255 0.027
F 0.895 0.625 0.232
F 0.419 0.276 0.572
Ca has 6 to 9 S/F at 2.19–3.15 Å (uncounted ones from 2.77); Sc has 6 or 7 F at 1.93–2.16 Å; Cr has 6 F at 1.85–1.97 Å; S–S contacts of 2.02–2.08 Å.
Volume 14.57 Å³/atom. Energy 0.0 meV/atom.

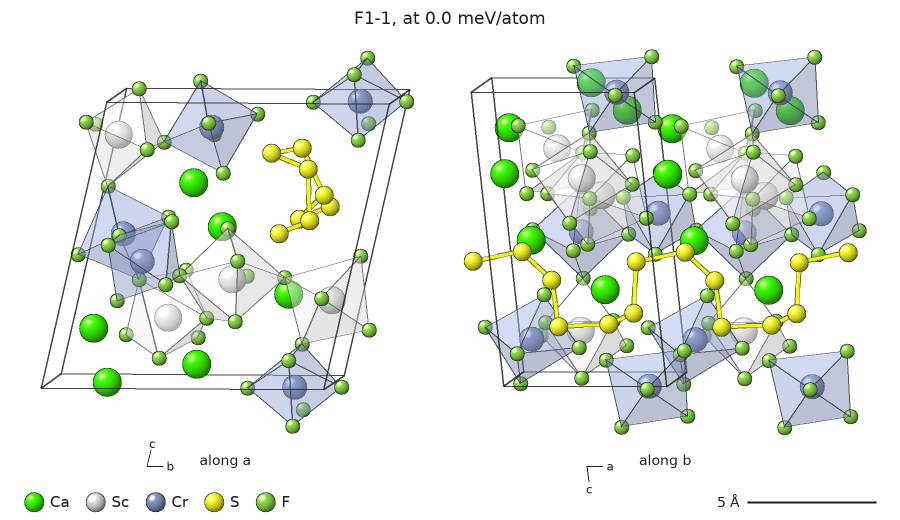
F1-1, at 0.0 meV/atom, seen along a (left) and along b (right), with its conventional cell outlined. Polyhedra are drawn round Sc and Cr, and the bonds of Ca are left out.

The special quasirandom structure of F1, relaxed:
P1; a 6.723, b 11.358, c 12.012, α 69.5, β 87.5, γ 84.3
Ca 0.388 0.013 0.861
Ca 0.877 0.853 0.038
Ca 0.933 0.282 0.367
Ca 0.431 0.387 0.226
Ca 0.688 0.615 0.368
Ca 0.227 0.467 0.507
Sc 0.490 0.128 0.512
Sc 0.109 0.319 0.853
Sc 0.698 0.310 0.639
Sc 0.120 0.784 0.318
Cr 0.808 0.492 0.027
Cr 0.607 0.915 0.330
Cr 0.168 0.090 0.164
Cr 0.556 0.182 0.053
S 0.164 0.721 0.589
S 0.669 0.598 0.823
S 0.880 0.806 0.608
S 0.381 0.677 0.843
S 0.337 0.800 0.674
S 0.838 0.753 0.784
F 0.337 0.224 0.157
F 0.653 0.071 0.205
F 0.021 0.450 0.931
F 0.558 0.986 0.450
F 0.606 0.222 0.349
F 0.647 0.825 0.223
F 0.661 0.445 0.331
F 0.190 0.416 0.343
F 0.054 0.943 0.160
F 0.905 0.640 0.022
F 0.934 0.373 0.528
F 0.985 0.636 0.438
F 0.006 0.131 0.273
F 0.313 0.941 0.296
F 0.570 0.486 0.553
F 0.941 0.400 0.169
F 0.222 0.426 0.704
F 0.565 0.762 0.445
F 0.344 0.649 0.349
F 0.842 0.354 0.764
F 0.886 0.883 0.364
F 0.398 0.290 0.922
F 0.565 0.540 0.090
F 0.148 0.171 0.809
F 0.135 0.900 0.926
F 0.583 0.182 0.767
F 0.218 0.161 0.452
F 0.675 0.330 0.055
F 0.606 0.865 0.952
F 0.766 0.175 0.555
F 0.736 0.098 0.984
F 0.458 0.019 0.675
F 0.377 0.056 0.059
F 0.044 0.202 0.028
F 0.000 0.712 0.216
F 0.433 0.289 0.553
Ca has 5 to 8 F at 2.10–2.50 Å (uncounted ones from 2.59); Sc has 6 F at 1.91–2.25 Å; Cr has 6 S/F at 1.81–2.50 Å; S–S contacts of 2.00–2.09 Å.
Volume 15.27 Å³/atom. Energy +72.6 meV/atom.

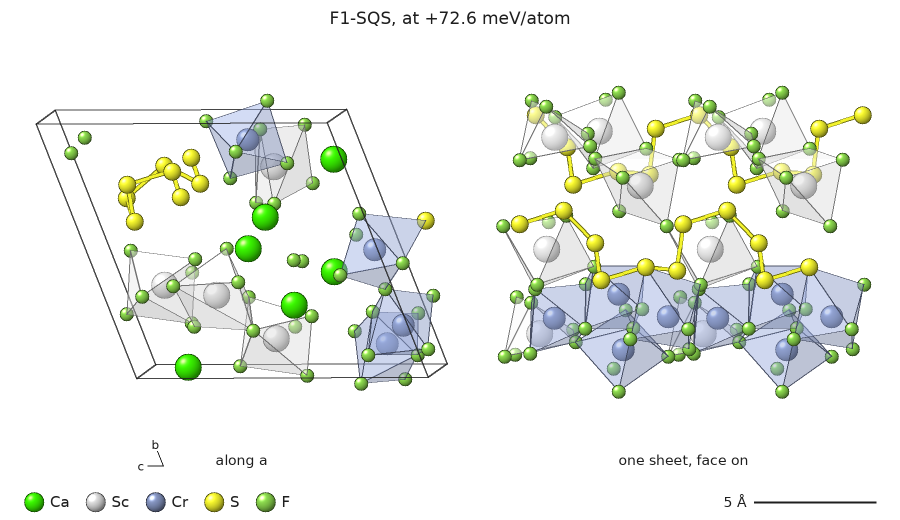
F1-SQS, at +72.6 meV/atom, seen along a (left) and as one sheet, face on (right), with its conventional cell outlined. Polyhedra are drawn round Sc and Cr, and the bonds of Ca are left out.

## Framework F2

Framework F2 was taken from state S19. In its cell of 56 atoms, Ca, Sc and Cr share sites, which gives 210210 arrangements. With the shared sites taken as alike it has space group P1, and 1 symmetry operations map the cell on itself. 998 distinct ones were relaxed. A lattice cluster expansion proposed most of them, by importance sampling, but every energy is the potential's own. In 165 the atoms left the framework as they relaxed.

At 300 K, kT = 0.02585 eV. For F2, the 10 largest terms g exp(−ΔE/kT), with ΔE in eV for the cell of 56 atoms above its lowest ordering, and g the number of arrangements that an ordering stands for:
10.47 × exp(−0.0000/0.02585) = 10.47
5.492 × exp(−0.0127/0.02585) = 3.366
4.015 × exp(−0.0343/0.02585) = 1.064
1 × exp(−0.0067/0.02585) = 0.7711
1.458 × exp(−0.0532/0.02585) = 0.1862
1 × exp(−0.0457/0.02585) = 0.1707
1 × exp(−0.0726/0.02585) = 0.06036
1 × exp(−0.1077/0.02585) = 0.01549
1 × exp(−0.1425/0.02585) = 0.004034
7.067 × exp(−0.2185/0.02585) = 0.001511
The other 988 orderings add 0.00453.
Z = 16.12, so F = −kT ln Z = -0.0719 eV for the cell, or -1.28 meV/atom. The mean ΔE is 0.0068 eV, so S = ln Z + ⟨ΔE⟩/kT = 2.780 + 0.264 = 3.044 k for the cell, against ln 210210 = 12.256 k for a random arrangement.

At 900 K, kT = 0.07756 eV. For F2, the 10 largest terms g exp(−ΔE/kT), with ΔE in eV for the cell of 56 atoms above its lowest ordering, and g the number of arrangements that an ordering stands for:
10.47 × exp(−0.0000/0.07756) = 10.47
5.492 × exp(−0.0127/0.07756) = 4.665
4.015 × exp(−0.0343/0.07756) = 2.579
1 × exp(−0.0067/0.07756) = 0.917
1.458 × exp(−0.0532/0.07756) = 0.7341
1 × exp(−0.0457/0.07756) = 0.5548
7.067 × exp(−0.2185/0.07756) = 0.4226
1 × exp(−0.0726/0.07756) = 0.3923
1 × exp(−0.1077/0.07756) = 0.2493
1 × exp(−0.1425/0.07756) = 0.1592
The other 988 orderings add 1.832.
Z = 22.98, so F = −kT ln Z = -0.2431 eV for the cell, or -4.34 meV/atom. The mean ΔE is 0.0413 eV, so S = ln Z + ⟨ΔE⟩/kT = 3.135 + 0.532 = 3.667 k for the cell, against ln 210210 = 12.256 k for a random arrangement.

For F2 against temperature: the mean energy and the free energy of the arrangements (meV/atom above the lowest state, without vibrations), their entropy and heat capacity (k per atom), the lowest ordering's share, and the Warren–Cowley parameters of nearest shared sites (Ca-Sc, Ca-Cr, Sc-Cr), which are negative where unlike neighbours are commoner than by chance. Where the atoms' sizes differ much, that shell can miss the longer bonds, and since the parameters are normalised by the overall composition they can then pass their usual bounds. An ordering's symmetry copies count as arrangements here. A random arrangement's entropy is 0.219 k per atom.
100 K: E +6.2, F +5.7, S 0.049, C 0.006, lowest 85%, α 0.30 -0.47 0.08; 96% rests on samples worth 1 independent ones
200 K: E +6.2, F +5.3, S 0.052, C 0.005, lowest 72%, α 0.31 -0.48 0.04; 95% rests on samples worth 2 independent ones
300 K: E +6.2, F +4.8, S 0.054, C 0.005, lowest 65%, α 0.30 -0.47 0.02; 94% rests on samples worth 2 independent ones
450 K: E +6.3, F +4.1, S 0.056, C 0.006, lowest 58%, α 0.28 -0.45 0.00; 92% rests on samples worth 2 independent ones
600 K: E +6.4, F +3.4, S 0.059, C 0.010, lowest 54%, α 0.26 -0.43 -0.01; 90% rests on samples worth 2 independent ones
750 K: E +6.6, F +2.6, S 0.062, C 0.017, lowest 50%, α 0.24 -0.42 -0.03; 87% rests on samples worth 2 independent ones
900 K: E +6.9, F +1.8, S 0.065, C 0.025, lowest 46%, α 0.22 -0.40 -0.04; 85% rests on samples worth 3 independent ones
1050 K: E +7.2, F +0.9, S 0.070, C 0.036, lowest 41%, α 0.20 -0.38 -0.05; 82% rests on samples worth 3 independent ones
1200 K: E +7.8, F 0.0, S 0.076, C 0.047, lowest 37%, α 0.18 -0.36 -0.06; 79% rests on samples worth 4 independent ones
1500 K: E +9.3, F -2.2, S 0.089, C 0.073, lowest 29%, α 0.14 -0.32 -0.07; 76% rests on samples worth 5 independent ones
1800 K: E +11.5, F -4.7, S 0.104, C 0.093, lowest 21%, α 0.08 -0.30 -0.07; 75% rests on samples worth 9 independent ones

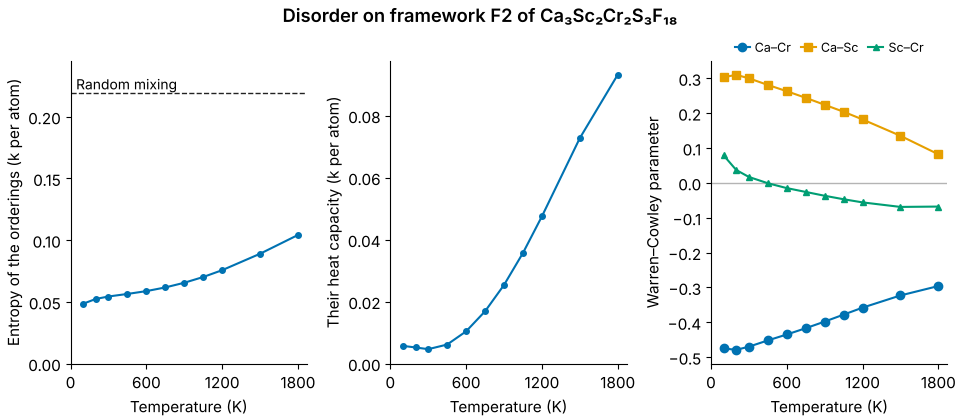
The orderings of framework F2 in equilibrium, without vibrations. Their entropy is 0.054 k per atom at 300 K and 0.065 at 900 K, against 0.219 for random mixing. A negative Warren–Cowley parameter means that unlike neighbours are commoner than by chance.

The lowest ordering of F2:
P1; a 5.692, b 11.472, c 12.722, α 84.8, β 81.4, γ 80.8
Ca 0.420 0.973 0.864
Ca 0.124 0.070 0.188
Ca 0.599 0.248 0.732
Ca 0.225 0.692 0.225
Ca 0.396 0.342 0.273
Ca 0.122 0.434 0.598
Sc 0.460 0.085 0.543
Sc 0.869 0.526 0.111
Sc 0.904 0.243 0.451
Sc 0.639 0.570 0.405
Cr 0.894 0.860 0.055
Cr 0.091 0.319 0.889
Cr 0.642 0.883 0.324
Cr 0.600 0.162 0.011
S 0.966 0.782 0.593
S 0.425 0.664 0.850
S 0.616 0.748 0.609
S 0.076 0.669 0.825
S 0.986 0.830 0.742
S 0.614 0.600 0.711
F 0.884 0.240 0.999
F 0.351 0.069 0.022
F 0.972 0.461 0.963
F 0.583 0.938 0.467
F 0.605 0.184 0.413
F 0.190 0.458 0.152
F 0.713 0.391 0.388
F 0.171 0.343 0.438
F 0.111 0.890 0.934
F 0.659 0.857 0.968
F 0.814 0.334 0.589
F 0.905 0.554 0.488
F 0.472 0.196 0.152
F 0.724 0.388 0.168
F 0.408 0.536 0.530
F 0.384 0.536 0.318
F 0.275 0.395 0.771
F 0.481 0.741 0.362
F 0.348 0.971 0.299
F 0.844 0.344 0.804
F 0.802 0.012 0.282
F 0.385 0.294 0.958
F 0.673 0.837 0.181
F 0.231 0.175 0.828
F 0.929 0.783 0.347
F 0.688 0.111 0.868
F 0.159 0.104 0.482
F 0.061 0.221 0.298
F 0.554 0.625 0.108
F 0.761 0.125 0.590
F 0.009 0.691 0.072
F 0.421 0.007 0.688
F 0.135 0.874 0.141
F 0.814 0.031 0.064
F 0.859 0.587 0.262
F 0.336 0.244 0.612
Ca has 6 or 7 F at 2.17–2.64 Å (uncounted ones from 2.65); Sc has 6 or 7 F at 1.93–2.25 Å; Cr has 6 F at 1.85–1.98 Å; S–S contacts of 2.04–2.07 Å.
Volume 14.45 Å³/atom. Energy +6.1 meV/atom.

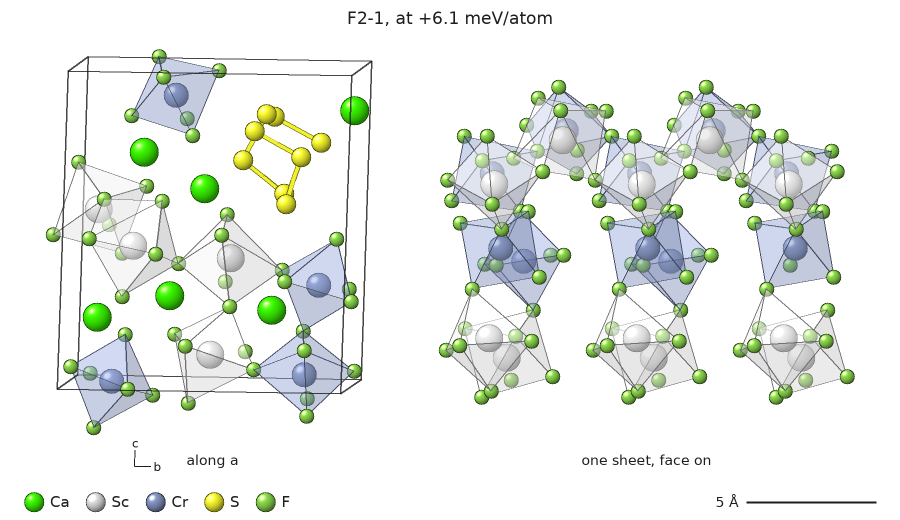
F2-1, at +6.1 meV/atom, seen along a (left) and as one sheet, face on (right), with its conventional cell outlined. Polyhedra are drawn round Sc and Cr, and the bonds of Ca are left out.

The special quasirandom structure of F2, relaxed:
P1; a 5.427, b 12.179, c 12.441, α 101.4, β 95.2, γ 92.4
Ca 0.546 0.012 0.425
Ca 0.280 0.589 0.925
Ca 0.900 0.352 0.120
Ca 0.119 0.196 0.570
Ca 0.703 0.362 0.729
Ca 0.308 0.539 0.598
Sc 0.291 0.888 0.678
Sc 0.836 0.099 0.835
Sc 0.289 0.324 0.910
Sc 0.811 0.707 0.768
Cr 0.671 0.041 0.115
Cr 0.129 0.904 0.956
Cr 0.233 0.198 0.272
Cr 0.769 0.365 0.420
S 0.961 0.696 0.402
S 0.416 0.702 0.162
S 0.333 0.675 0.401
S 0.790 0.730 0.159
S 0.905 0.821 0.315
S 0.368 0.577 0.250
F 0.989 0.245 0.954
F 0.665 0.078 0.969
F 0.171 0.452 0.030
F 0.366 0.901 0.531
F 0.492 0.146 0.567
F 0.061 0.424 0.833
F 0.318 0.370 0.650
F 0.818 0.322 0.561
F 0.935 0.946 0.076
F 0.424 0.922 0.055
F 0.049 0.264 0.394
F 0.982 0.490 0.481
F 0.533 0.225 0.819
F 0.533 0.445 0.885
F 0.503 0.448 0.460
F 0.679 0.547 0.694
F 0.762 0.398 0.281
F 0.506 0.742 0.670
F 0.568 0.005 0.738
F 0.239 0.333 0.225
F 0.050 0.005 0.721
F 0.523 0.311 0.034
F 0.319 0.864 0.837
F 0.918 0.166 0.174
F 0.002 0.771 0.656
F 0.409 0.137 0.150
F 0.926 0.038 0.496
F 0.995 0.214 0.752
F 0.618 0.674 0.886
F 0.220 0.066 0.326
F 0.083 0.747 0.951
F 0.675 0.004 0.251
F 0.842 0.873 0.850
F 0.129 0.052 0.931
F 0.124 0.617 0.758
F 0.542 0.233 0.364
Ca has 5 to 7 S/F at 2.14–3.01 Å (uncounted ones from 2.61); Sc has 6 or 7 F at 1.94–2.32 Å; Cr has 6 F at 1.85–2.00 Å; S–S contacts of 2.05–2.07 Å.
Volume 14.31 Å³/atom. Energy +35.3 meV/atom.

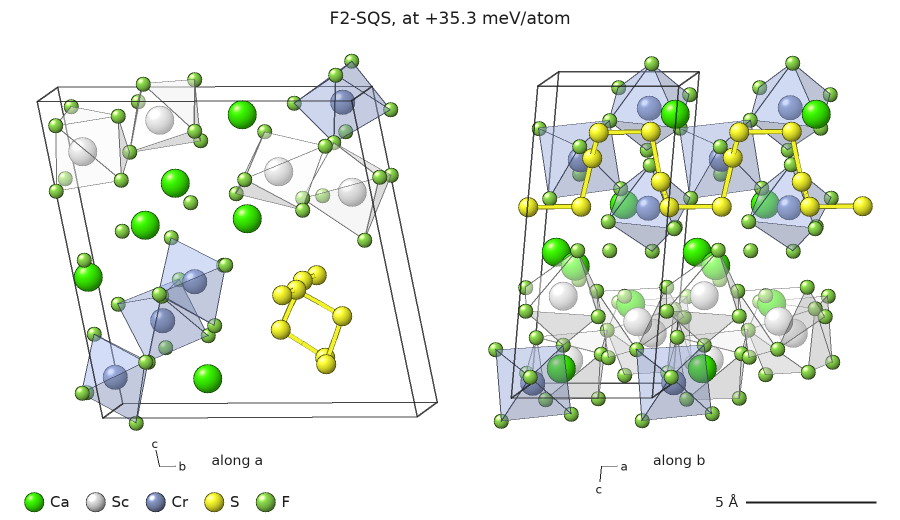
F2-SQS, at +35.3 meV/atom, seen along a (left) and along b (right), with its conventional cell outlined. Polyhedra are drawn round Sc and Cr, and the bonds of Ca are left out.

## Framework F3

Framework F3 was taken from state S192. In its cell of 56 atoms, Sc and Cr share sites, which gives 70 arrangements. With the shared sites taken as alike it has space group P1, and 1 symmetry operations map the cell on itself. Symmetry leaves 70 distinct ones, and all were relaxed.

At 300 K, kT = 0.02585 eV. For F3, the 10 largest terms g exp(−ΔE/kT), with ΔE in eV for the cell of 56 atoms above its lowest ordering, and g the number of arrangements that an ordering stands for:
1 × exp(−0.0000/0.02585) = 1
1 × exp(−0.0014/0.02585) = 0.9473
1 × exp(−0.0388/0.02585) = 0.2234
1 × exp(−0.1027/0.02585) = 0.01882
1 × exp(−0.1095/0.02585) = 0.01445
1 × exp(−0.1409/0.02585) = 0.004296
1 × exp(−0.1442/0.02585) = 0.00378
1 × exp(−0.2033/0.02585) = 0.0003846
1 × exp(−0.2705/0.02585) = 2.858e-05
1 × exp(−0.2801/0.02585) = 1.969e-05
The other 60 orderings add 2.036e-05.
Z = 2.212, so F = −kT ln Z = -0.0205 eV for the cell, or -0.37 meV/atom. The mean ΔE is 0.0067 eV, so S = ln Z + ⟨ΔE⟩/kT = 0.794 + 0.258 = 1.052 k for the cell, against ln 70 = 4.249 k for a random arrangement.

The lowest ordering of F3:
P1; a 6.434, b 11.273, c 11.701, α 76.0, β 81.5, γ 86.9
Ca 0.904 0.511 0.094
Ca 0.099 0.075 0.176
Ca 0.650 0.198 0.016
Ca 0.617 0.339 0.711
Ca 0.118 0.749 0.314
Ca 0.207 0.454 0.538
Sc 0.395 0.027 0.862
Sc 0.887 0.875 0.014
Sc 0.418 0.356 0.227
Sc 0.683 0.570 0.380
Cr 0.468 0.129 0.518
Cr 0.136 0.328 0.883
Cr 0.626 0.925 0.306
Cr 0.971 0.252 0.449
S 0.172 0.692 0.602
S 0.732 0.590 0.790
S 0.827 0.895 0.681
S 0.477 0.696 0.800
S 0.426 0.779 0.629
S 0.973 0.749 0.744
F 0.019 0.251 0.040
F 0.691 0.080 0.208
F 0.074 0.478 0.923
F 0.536 0.991 0.445
F 0.522 0.229 0.362
F 0.336 0.920 0.289
F 0.796 0.388 0.391
F 0.199 0.365 0.381
F 0.101 0.855 0.128
F 0.622 0.909 0.930
F 0.941 0.317 0.589
F 0.941 0.585 0.461
F 0.999 0.200 0.309
F 0.356 0.219 0.162
F 0.557 0.495 0.549
F 0.217 0.467 0.147
F 0.252 0.410 0.727
F 0.638 0.752 0.387
F 0.358 0.603 0.380
F 0.857 0.326 0.844
F 0.915 0.920 0.327
F 0.423 0.329 0.908
F 0.588 0.503 0.239
F 0.203 0.178 0.832
F 0.154 0.911 0.890
F 0.626 0.148 0.819
F 0.175 0.129 0.506
F 0.664 0.368 0.098
F 0.877 0.704 0.002
F 0.758 0.140 0.529
F 0.685 0.859 0.168
F 0.425 0.036 0.681
F 0.371 0.064 0.023
F 0.900 0.049 0.012
F 0.911 0.627 0.242
F 0.425 0.271 0.578
Ca has 6 to 9 S/F at 2.19–2.94 Å; Sc has 6 or 7 F at 1.93–2.14 Å; Cr has 6 F at 1.85–1.95 Å; S–S contacts of 1.89–2.34 Å.
Volume 14.54 Å³/atom. Energy +15.3 meV/atom.

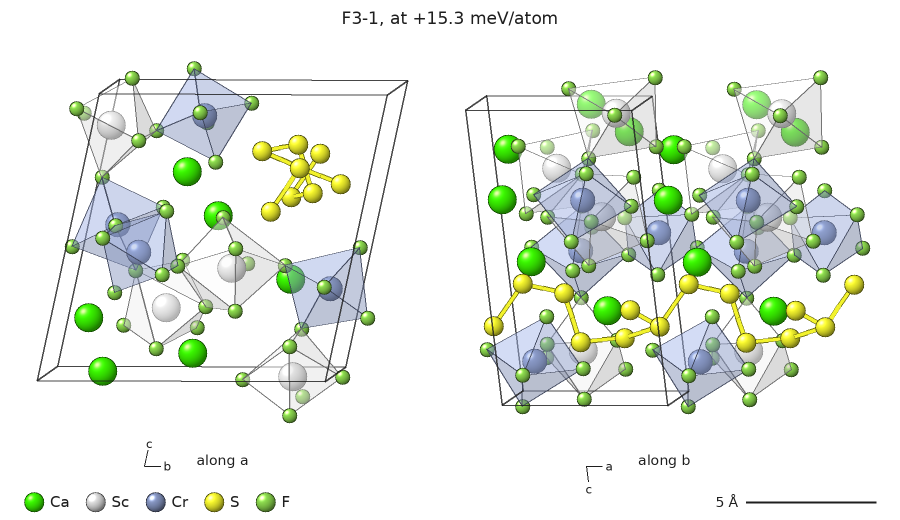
F3-1, at +15.3 meV/atom, seen along a (left) and along b (right), with its conventional cell outlined. Polyhedra are drawn round Sc and Cr, and the bonds of Ca are left out.

The special quasirandom structure of F3, relaxed:
P1; a 6.450, b 11.410, c 11.521, α 75.5, β 82.9, γ 87.8
Ca 0.925 0.510 0.094
Ca 0.098 0.070 0.172
Ca 0.650 0.204 0.019
Ca 0.618 0.340 0.710
Ca 0.096 0.752 0.317
Ca 0.209 0.453 0.528
Sc 0.872 0.883 0.002
Sc 0.623 0.927 0.307
Sc 0.950 0.244 0.440
Sc 0.681 0.570 0.374
Cr 0.386 0.039 0.864
Cr 0.462 0.127 0.529
Cr 0.138 0.327 0.880
Cr 0.430 0.350 0.235
S 0.171 0.690 0.603
S 0.731 0.584 0.791
S 0.842 0.884 0.701
S 0.490 0.694 0.801
S 0.427 0.778 0.629
S 0.986 0.736 0.753
F 0.025 0.250 0.039
F 0.708 0.082 0.200
F 0.075 0.476 0.920
F 0.522 0.997 0.451
F 0.555 0.236 0.370
F 0.322 0.913 0.291
F 0.828 0.405 0.364
F 0.217 0.354 0.373
F 0.071 0.866 0.131
F 0.594 0.919 0.919
F 0.932 0.325 0.583
F 0.944 0.580 0.459
F 0.979 0.187 0.297
F 0.360 0.213 0.185
F 0.560 0.485 0.541
F 0.247 0.448 0.139
F 0.252 0.410 0.722
F 0.682 0.747 0.382
F 0.359 0.620 0.380
F 0.858 0.324 0.842
F 0.923 0.925 0.337
F 0.423 0.330 0.909
F 0.549 0.498 0.251
F 0.200 0.177 0.829
F 0.160 0.926 0.896
F 0.608 0.150 0.823
F 0.178 0.128 0.506
F 0.665 0.364 0.114
F 0.880 0.709 0.999
F 0.747 0.130 0.552
F 0.670 0.862 0.156
F 0.410 0.032 0.694
F 0.370 0.067 0.022
F 0.883 0.055 0.000
F 0.908 0.627 0.233
F 0.420 0.269 0.585
Ca has 5 to 9 S/F at 2.21–3.02 Å (uncounted ones from 2.83); Sc has 6 or 7 F at 1.90–2.13 Å; Cr has 6 F at 1.86–2.00 Å; S–S contacts of 1.89–2.36 Å.
Volume 14.54 Å³/atom. Energy +23.4 meV/atom.

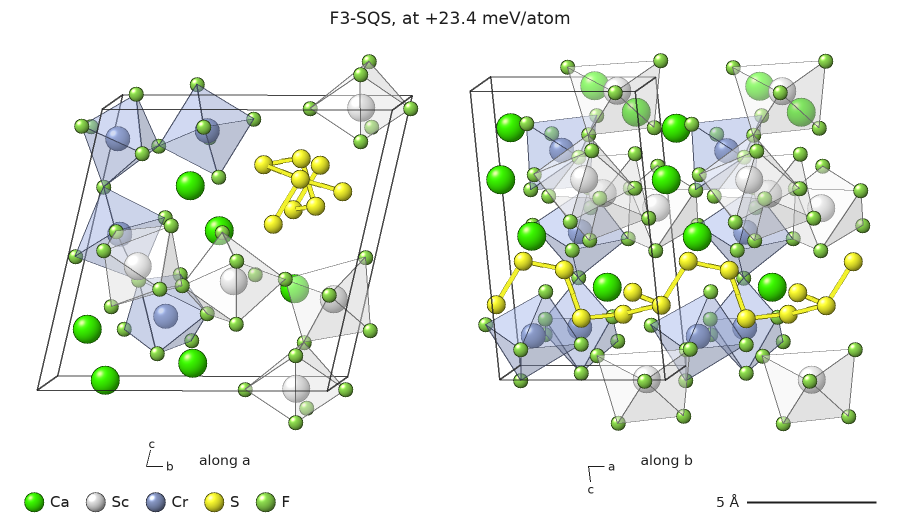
F3-SQS, at +23.4 meV/atom, seen along a (left) and along b (right), with its conventional cell outlined. Polyhedra are drawn round Sc and Cr, and the bonds of Ca are left out.

## Competing phases

113 phases of these elements were relaxed in the same potential. They are known or predicted structures, some with an element swapped. The lowest mixture of them with the composition Ca3Sc2Cr2S3F18, by shares of the atoms, with formation energies in eV per atom:
0.3214 of CaF2 (Fm-3m), -4.2368
0.5714 of ScCrF6 (R-3), -3.5816
0.1071 of S (Fddd), 0.0000
The mixture's formation energy is -3.4085 and that of the lowest state of Ca3Sc2Cr2S3F18 is -3.3506 eV per atom, so the crystal lies 57.9 meV/atom above the mixture at 0 K, without zero-point energy. At 0 K in this potential, Ca3Sc2Cr2S3F18 is unstable against decomposition into CaF2, ScCrF6 and S. A competing phase that the list lacks would raise that height.

Other phases, with the space group that each started in, its formation energy in eV per atom and its height in meV per atom above that mixture's plane, which isn't unique, as the mixture has fewer phases than elements:
ScF3 (R32) -4.241, 0
SF6 (P-1) -1.846, 0
SF6 (P-3m1) -1.846, +1
S (P2/c) 0.002, +2
SF6 (Im-3m) -1.844, +3
S (P21) 0.003, +3
CrF3 (R-3c) -2.918, +4
CaCrF5 (C2/c) -3.480, +6
S (P212121) 0.007, +7
CaCrF5 (P21/c) -3.478, +8
CrF3 (Pnma) -2.913, +9
Ca2ScF7 (P21/c) -4.225, +13
CrF3 (P4/mbm) -2.895, +27
CaCrF5 (P212121) -3.458, +28
ScF3 (Pnma) -4.200, +41
CaF2 (Pnma) -4.193, +43
SF4 (P212121) -1.660, +64
SF4 (P212121) -1.659, +65
Ca13Sc6F43 (R3) -4.192, +80
Ca2CrF8 (C2/m) -3.436, +134
CaCrF6 (R-3) -3.136, +184
Cr2F7 (P21) -2.637, +200
Cr2F7 (Imma) -2.610, +227
Cr2F5 (C2/c) -2.794, +238
CaCrF6 (R-3m) -3.081, +238
CaCrF4 (I4/mcm) -3.454, +253
CaCr2F10 (C2) -2.842, +265
Cr2F7 (C2/c) -2.530, +307
CrF4 (C2/c) -2.418, +351
CrF4 (P212121) -2.416, +353
CrF4 (P42/mnm) -2.408, +360
CrF4 (I41/a) -2.407, +361
CrS6F2 (C2/m) -0.693, +367
CaCr2F12 (P-1) -2.475, +505
CrF2 (P21/c) -2.639, +540
CrF2 (Pbcn) -2.631, +548
CrF2 (P42/mnm) -2.607, +572
CrF5 (Pbcm) -2.043, +623
CaSF (C2/m) -2.892, +627
CrF5 (P212121) -2.037, +629
CrF5 (P21) -2.034, +632
CrF5 (Pnma) -2.031, +635
CrF6 (R-3) -1.706, +887
CrF6 (Pnma) -1.706, +887
CrF6 (Im-3m) -1.679, +914
CrS2 (R3m) -0.701, +1042
CrS2 (P-6m2) -0.680, +1063
CrS2 (P-3m1) -0.669, +1074
CrS2 (P-6m2) -0.637, +1105
CaS2 (I4/mcm) -1.616, +1185
ScSF (R-3m) -3.031, +1187
Cr5S8 (Cm) -0.821, +1190
Cr5S8 (C2/m) -0.821, +1190
Cr19S30 (P-1) -0.823, +1204
Cr2S3 (R-3) -0.886, +1205
Cr2S3 (P-31c) -0.885, +1206
Cr5S8 (P-3m1) -0.794, +1216
Cr2S3 (P-1) -0.873, +1218
CaCr4S8 (R-3m) -0.971, +1283
Cr3S4 (C2/m) -0.878, +1362
CaCr2S4 (Imma) -1.279, +1415
Cr3S4 (P-3m1) -0.791, +1449
Cr3S4 (P63/m) -0.784, +1456
Cr5S6 (P-31c) -0.829, +1547
CaS (Fm-3m) -2.472, +1729
CrS (Fm-3m) -0.718, +1896
CrS (P63/mmc) -0.718, +1896
CaSc2S4 (Pnma) -2.289, +1912
CaSc2S4 (Fd-3m) -2.201, +2000
Sc2S3 (Fddd) -2.195, +2006
Sc2S3 (C2/m) -2.192, +2009
Sc2S3 (P-1) -2.184, +2017
Sc2CrS4 (Fd-3m) -1.705, +2042
Ca2Sc3S6 (C2/m) -2.284, +2108
F2 (C2/c) 0.000, +2154
F2 (Cmce) 0.001, +2154
F2 (C2/m) 0.002, +2156
Sc5S7 (C2/m) -2.162, +2214
Sc3S4 (C2/m) -2.196, +2306
Sc3S4 (Cmmm) -2.194, +2308
Sc3S4 (I4/mmm) -2.147, +2354
Ca6S5 (C2/m) -2.198, +2386
Sc5S6 (C2/m) -2.185, +2589
Ca4S3 (R-3m) -2.067, +2734
ScS (P63/mmc) -2.088, +3164
ScS (Fm-3m) -2.075, +3176
ScS (P63/mmc) -2.031, +3220
Sc6S5 (C2/m) -1.882, +3847
Sc4S3 (Cmmm) -1.768, +4233
Sc3S2 (R-3m) -1.661, +4641
Cr (Im-3m) 0.000, +5227
Cr (Pm-3n) 0.131, +5359
Cr (Cmcm) 0.366, +5594
Sc2S (P4/nmm) -1.370, +5632
Sc8S3 (C2/m) -1.075, +6564
Sc3S (Cmcm) -0.971, +6906
ScCr2 (P63/mmc) 0.158, +7144
Ca (Fm-3m) 0.000, +8403
Ca (P63/mmc) 0.002, +8405
Ca (Im-3m) 0.017, +8420
Sc (P63/mmc) 0.000, +10503
Sc (Fm-3m) 0.056, +10559
Sc (Im-3m) 0.091, +10594

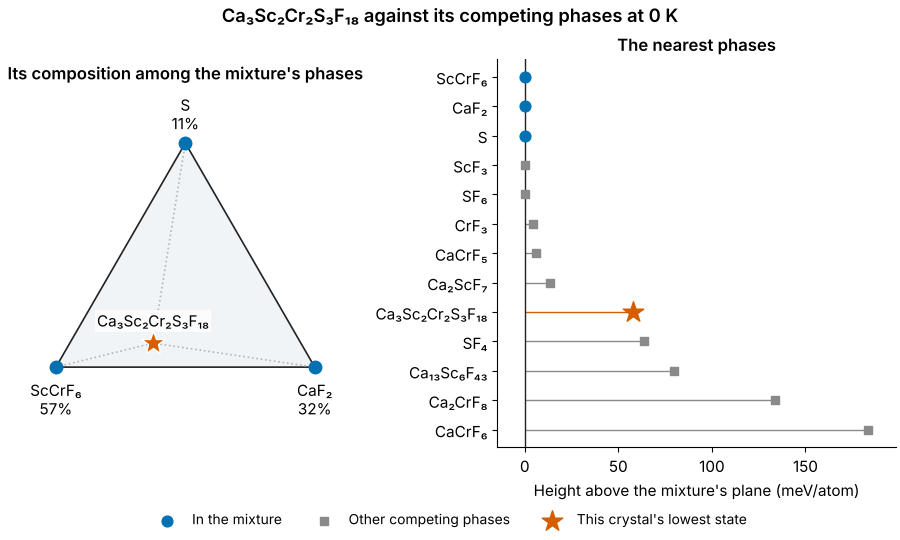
At 0 K the lowest state of Ca3Sc2Cr2S3F18 lies 57.9 meV/atom above the lowest mixture of the competing phases that were tried, which by shares of the atoms is 57% ScCrF6, 32% CaF2 and 11% S. On the right, the lowest form of each nearby phase is set against a plane through the mixture's energies. With fewer phases than elements that plane isn't unique, so the other phases' heights depend on its choice.

## The polymorphs against temperature

A polymorph is one ordered structure, or one framework with all its orderings, and states of nearly the same structure count as one. Its free energy is its static energy, with the free energy of its own orderings if it has any, plus harmonic vibrations, which for a framework are interpolated between those of up to three orderings. The symmetry copies of a framework's lowest ordering don't count as entropy in it, though some may remain where its symmetry wasn't found. Polymorphs don't mix: at each temperature the crystal takes the one of lowest free energy. The harmonic estimate flatters floppy frameworks, above all when hot, and knows nothing of melting. Orderings are worked out for only a few frameworks at most, so any other polymorph has no entropy of mixing, and its free energy is an upper bound.

The polymorphs in order of free energy at 300 K, with the space group (at a tolerance of its own, so it can differ from the other tables') and the volume in Å³/atom of the lowest state, and the energy in meV per atom above the products: static, and then the free energy at 100, 300, 600 and 900 K:
F1, P1, 14.57: +57.9; +57.9, +59.4, +64.1, +74.5 (orderings of one framework)
F2, P1, 14.45: +64.0; +63.3, +63.3, +65.6, +73.8 (orderings of one framework)
F3, P1, 14.54: +73.2; +73.0, +74.5, +79.2, +89.5 (orderings of one framework)
S233, P1, 14.42: +74.5; +73.9, +74.7, +78.6, +88.3
S251, P1, 14.55: +75.1; +74.7, +75.5, +79.6, +89.6 (vibrations borrowed from the most alike state)
S307, P1, 14.10: +76.5; +75.8, +76.5, +80.3, +89.9 (vibrations borrowed from the most alike state)
S266, P1, 14.77: +75.6; +75.4, +76.8, +81.7, +92.5
S330, P1, 15.41: +77.2; +76.4, +76.8, +80.1, +89.3 (vibrations borrowed from the most alike state)
S381, P1, 14.95: +78.0; +77.3, +77.6, +80.9, +90.1 (vibrations borrowed from the most alike state)
S331, P1, 14.55: +77.2; +76.7, +77.8, +82.1, +92.3 (vibrations borrowed from the most alike state)
S295, P1, 14.50: +76.2; +76.1, +77.8, +83.1, +94.3 (vibrations borrowed from the most alike state)
S358, P1, 14.15: +77.6; +77.2, +78.3, +82.6, +92.8 (vibrations borrowed from the most alike state)
S357, P1, 14.43: +77.6; +77.2, +78.3, +82.7, +93.0 (vibrations borrowed from the most alike state)
S410, P1, 14.85: +78.7; +78.0, +78.3, +81.6, +90.8
S487, P1, 15.35: +80.6; +79.4, +78.7, +80.4, +88.0
S586, P1, 15.50: +83.0; +81.9, +81.2, +82.9, +90.5 (vibrations borrowed from the most alike state)
S587, P1, 15.77: +83.1; +81.9, +81.2, +82.9, +90.5 (vibrations borrowed from the most alike state)
S699, P1, 15.08: +85.0; +83.4, +82.3, +83.3, +90.2
S777, P1, 15.15: +86.8; +84.9, +83.4, +83.7, +89.9 (soft modes, so its free energy is rough)
S971, P1, 15.24: +91.1; +89.5, +88.5, +89.5, +96.4 (vibrations borrowed from the most alike state)

Would Ca3Sc2Cr2S3F18 split into other compounds? At each temperature in K, its lowest polymorph, that polymorph's free energy in meV per atom above the products', so that it splits where this is positive, and the reaction:
0 (static): S1, +57.9; Ca3Sc2Cr2S3F18 → 3 CaF2 + 2 ScCrF6 + 3 S
100: F1, +57.9; Ca3Sc2Cr2S3F18 → 2 ScCrF6 + 3 S + 3 CaF2
200: F1, +58.1; Ca3Sc2Cr2S3F18 → 2 ScF3 + 3 S + CaF2 + 2 CaCrF5
300: F1, +59.4; Ca3Sc2Cr2S3F18 → 2 ScF3 + 3 S + CaF2 + 2 CaCrF5
450: F1, +61.3; Ca3Sc2Cr2S3F18 → 2 ScF3 + CaF2 + 3 S + 2 CaCrF5
600: F1, +64.1; 8 Ca3Sc2Cr2S3F18 → 16 ScF3 + 8 CaF2 + 16 CaCrF5 + 3 S8 (gas)
750: F1, +69.4; 8 Ca3Sc2Cr2S3F18 → 16 ScF3 + 8 CaF2 + 16 CaCrF5 + 3 S8 (gas)
900: F2, +73.8; 8 Ca3Sc2Cr2S3F18 → 16 ScF3 + 8 CaF2 + 16 CaCrF5 + 3 S8 (gas)

In this potential, at 100 K Ca3Sc2Cr2S3F18 is unstable, and would split into CaF2, S and ScCrF6; at 200, 300 and 450 K it is unstable, and would split into CaCrF5, CaF2, S and ScF3; at 600, 750 and 900 K it is unstable, and would split into CaCrF5, CaF2, ScF3 and S8 gas. The products are the lowest mixture of the competing phases at each temperature, as ordered harmonic solids or ideal gases at 1 bar. There are no liquids, so a temperature at which a gas appears is rough. They form no solid solutions, which flatters a hot crystal. Nothing here says how fast it would split. Among the products at 0 K, ScCrF6 came from a known structure with an element swapped.

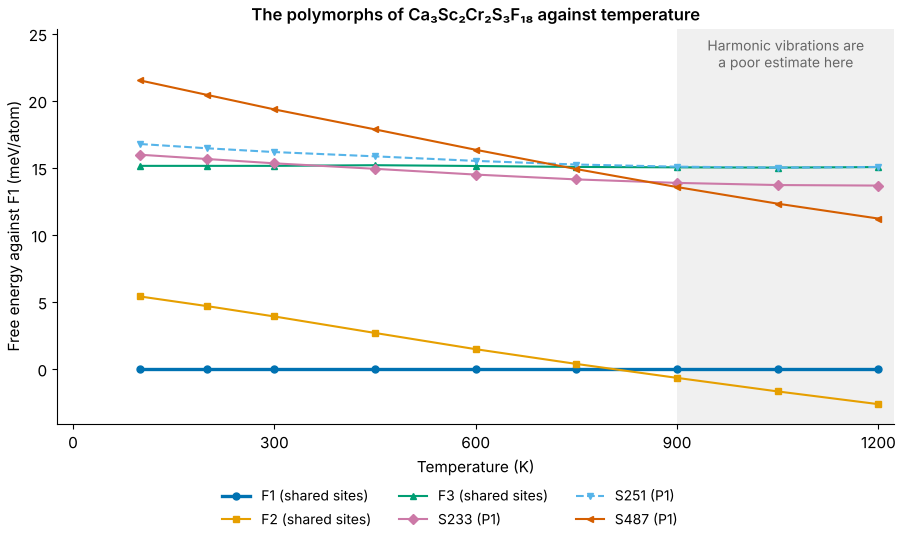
The free energies of the 6 polymorphs that come nearest to the lowest at some temperature up to 900 K, each with harmonic vibrations and any orderings of its own. The lowest is F1 from 100 to 750 K and F2 at 900 K. The next is F2 at 300 K, 3.9 meV/atom higher, and F1 at 900 K, 0.7 meV/atom higher. Dashed lines are rough: S251 has a like state's vibrations.

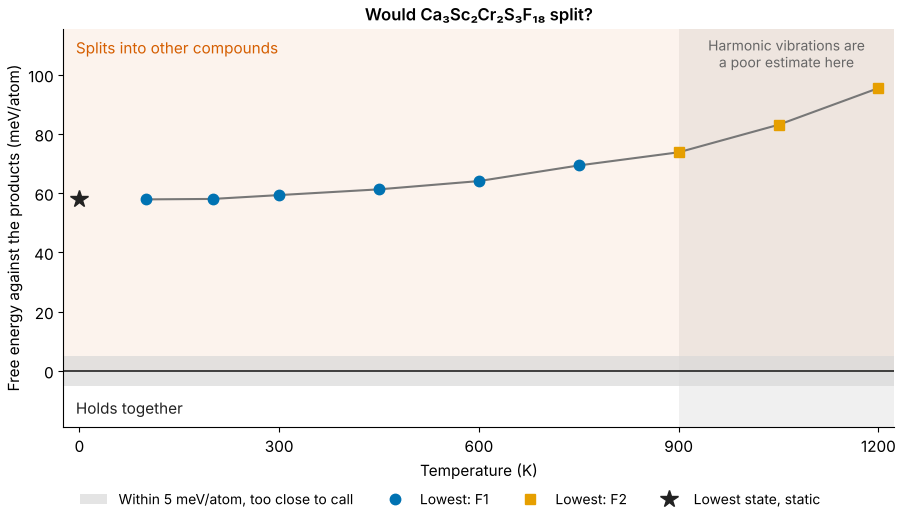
The free energy of the lowest polymorph against the lowest products at each temperature, in the learned potential with harmonic vibrations on both sides. It lies at +59.4 meV/atom at 300 K and +73.8 at 900 K. The products are CaCrF5, CaF2, S and ScF3 at 300 K, and CaCrF5, CaF2, ScF3 and S8 gas at 900 K. By 1200 K they are CaCrF5, CaF2, ScF3 and S2 gas. They form no solid solutions, and nothing is allowed to melt.
